# Local structure and the atoms' vibrations: Sr5Ge2Cl2, polymorph S1

The nominal charges in Sr5Ge2Cl2 are Sr +2, Ge -4 and Cl -1.

The phonons here are calculated in the learned interatomic potential that was used for the structure search.

Total scattering and X-ray absorption fine structure see distances between atoms, blurred by vibration. Neighbours tend to move together, so the blur is less than their separate motions would give. For two atoms joined by the unit vector d, the mean square relative displacement is σ² = d·U₁·d + d·U₂·d − 2⟨(d·u₁)(d·u₂)⟩, where U is an atom's own mean square displacement and the last term is summed over all the phonons with their phases.

## Polymorph S1

The phonons are the learned potential's, from a supercell of 1440 atoms and a mesh of 10×8×4 wave vectors. Distances are those of its static structure, with no thermal expansion.

### Near contacts

Each row is a set of contacts that symmetry makes equal, in the first shell of its two elements. Two elements are listed if their shortest distance is within 1.25 times the larger of their nearest-neighbour distances. A shell ends at the widest gap in their distances that begins within 1.35 times the shortest. σ² is in Å². The last column is the share of the two atoms' separate motion at 300 K that their moving together removes.

| Pair | Length (Å) | In the primitive cell | σ² at 20 K | σ² at 100 K | σ² at 200 K | σ² at 300 K | σ² at 450 K | σ² at 600 K | Correlation |
| --- | --- | --- | --- | --- | --- | --- | --- | --- | --- |
| Cl–Cl | 3.423 | 4 | 0.0055 | 0.0067 | 0.0105 | 0.0148 | 0.0216 | 0.0285 | 43% |
| Cl–Cl | 3.472 | 4 | 0.0066 | 0.0089 | 0.0146 | 0.0210 | 0.0309 | 0.0409 | 53% |
| Sr–Cl | 3.017 | 8 | 0.0043 | 0.0056 | 0.0090 | 0.0128 | 0.0188 | 0.0249 | 43% |
| Sr–Cl | 3.022 | 8 | 0.0045 | 0.0060 | 0.0098 | 0.0141 | 0.0207 | 0.0274 | 47% |
| Sr–Cl | 3.103 | 8 | 0.0052 | 0.0078 | 0.0134 | 0.0195 | 0.0288 | 0.0382 | 29% |
| Sr–Cl | 3.121 | 8 | 0.0051 | 0.0078 | 0.0133 | 0.0194 | 0.0286 | 0.0379 | 35% |
| Sr–Cl | 3.127 | 8 | 0.0057 | 0.0089 | 0.0155 | 0.0227 | 0.0335 | 0.0445 | 33% |
| Sr–Cl | 3.244 | 8 | 0.0071 | 0.0127 | 0.0231 | 0.0340 | 0.0506 | 0.0672 | 20% |
| Sr–Ge | 3.130 | 8 | 0.0029 | 0.0039 | 0.0064 | 0.0092 | 0.0135 | 0.0179 | 51% |
| Sr–Ge | 3.132 | 8 | 0.0030 | 0.0041 | 0.0067 | 0.0097 | 0.0143 | 0.0189 | 59% |
| Sr–Ge | 3.223 | 8 | 0.0034 | 0.0050 | 0.0086 | 0.0125 | 0.0185 | 0.0246 | 52% |
| Sr–Ge | 3.270 | 8 | 0.0035 | 0.0057 | 0.0099 | 0.0145 | 0.0215 | 0.0285 | 41% |
| Sr–Ge | 3.339 | 8 | 0.0038 | 0.0062 | 0.0109 | 0.0159 | 0.0236 | 0.0314 | 37% |
| Sr–Ge | 3.391 | 8 | 0.0041 | 0.0072 | 0.0130 | 0.0191 | 0.0284 | 0.0377 | 28% |
| Sr–Ge | 3.408 | 8 | 0.0044 | 0.0082 | 0.0150 | 0.0220 | 0.0328 | 0.0435 | 31% |
| Sr–Ge | 3.459 | 8 | 0.0058 | 0.0134 | 0.0254 | 0.0377 | 0.0562 | 0.0748 | 25% |
| Sr–Sr | 3.645 | 8 | 0.0034 | 0.0056 | 0.0099 | 0.0145 | 0.0215 | 0.0286 | 63% |
| Sr–Sr | 3.667 | 8 | 0.0033 | 0.0052 | 0.0090 | 0.0132 | 0.0195 | 0.0259 | 51% |
| Sr–Sr | 3.709 | 8 | 0.0034 | 0.0054 | 0.0095 | 0.0139 | 0.0206 | 0.0274 | 52% |
| Sr–Sr | 3.791 | 8 | 0.0032 | 0.0049 | 0.0085 | 0.0124 | 0.0184 | 0.0244 | 44% |
| Sr–Sr | 3.943 | 4 | 0.0042 | 0.0081 | 0.0149 | 0.0219 | 0.0326 | 0.0434 | 58% |
| Sr–Sr | 4.145 | 8 | 0.0042 | 0.0083 | 0.0152 | 0.0225 | 0.0335 | 0.0445 | 37% |
| Sr–Sr | 4.161 | 8 | 0.0044 | 0.0091 | 0.0169 | 0.0250 | 0.0373 | 0.0496 | 38% |
| Sr–Sr | 4.199 | 8 | 0.0040 | 0.0075 | 0.0137 | 0.0202 | 0.0301 | 0.0400 | 33% |
| Sr–Sr | 4.241 | 8 | 0.0038 | 0.0065 | 0.0118 | 0.0173 | 0.0256 | 0.0341 | 37% |
| Sr–Sr | 4.471 | 8 | 0.0041 | 0.0076 | 0.0140 | 0.0206 | 0.0306 | 0.0406 | 27% |

Where a shell is narrow, a measurement sees its thermal σ² and the static variance of its lengths added together. By kind, and split at any gap of over 0.2 Å, these are:

| Pair | Contacts in the primitive cell | Mean length (Å) | Static variance (Å²) | Thermal σ² at 20 K (Å²) | At 300 K | Range of lengths (Å) | Range of σ² at 300 K |
| --- | --- | --- | --- | --- | --- | --- | --- |
| Cl–Cl | 8 | 3.447 | 0.0006 | 0.0060 | 0.0179 | 3.423 to 3.472 | 0.0148 to 0.0210 |
| Sr–Cl | 48 | 3.106 | 0.0058 | 0.0053 | 0.0204 | 3.017 to 3.244 | 0.0128 to 0.0340 |
| Sr–Ge | 64 | 3.294 | 0.0138 | 0.0039 | 0.0176 | 3.130 to 3.459 | 0.0092 to 0.0377 |
| Sr–Sr from 3.65 Å | 36 | 3.730 | 0.0085 | 0.0034 | 0.0144 | 3.645 to 3.943 | 0.0124 to 0.0219 |
| Sr–Sr from 4.14 Å | 32 | 4.186 | 0.0014 | 0.0041 | 0.0213 | 4.145 to 4.241 | 0.0173 to 0.0250 |
| Sr–Sr from 4.47 Å | 8 | 4.471 | 0.0000 | 0.0041 | 0.0206 | 4.471 to 4.471 | 0.0206 to 0.0206 |

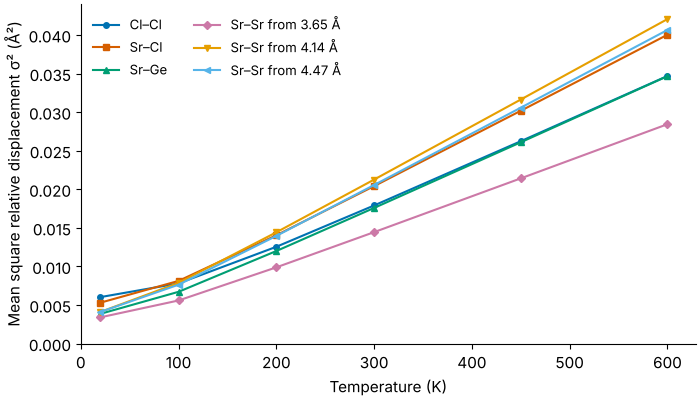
The mean σ² of each kind of near contact in S1. A stiff bond has a small value that rises slowly.

### Pair distribution

Every pair within 13.5 Å adds a Gaussian of variance σ² at its distance. With ρᵢⱼ(r) the pairs of two elements per Å and per atom, each counted from both of its atoms, ρ the atoms per Å³ and w an element's weight, G(r) = Σ wᵢ·wⱼ·ρᵢⱼ(r)/(⟨w⟩²·r) − 4πr·ρ. Here ρ = 1/30.750. For X-rays w is taken as the atomic number, and for neutrons it is the natural element's scattering length in pymatgen's table. At 300 K, in 1/Å²:

| r (Å) | X-rays | neutrons |
| --- | --- | --- |
| 1.20 | −0.49 | −0.49 |
| 1.30 | −0.53 | −0.53 |
| 1.40 | −0.57 | −0.57 |
| 1.50 | −0.61 | −0.61 |
| 1.60 | −0.65 | −0.65 |
| 1.70 | −0.69 | −0.69 |
| 1.80 | −0.74 | −0.74 |
| 1.90 | −0.78 | −0.78 |
| 2.00 | −0.82 | −0.82 |
| 2.10 | −0.86 | −0.86 |
| 2.20 | −0.90 | −0.90 |
| 2.30 | −0.94 | −0.94 |
| 2.40 | −0.98 | −0.98 |
| 2.50 | −1.02 | −1.02 |
| 2.60 | −1.06 | −1.06 |
| 2.70 | −1.07 | −1.05 |
| 2.80 | −0.94 | −0.79 |
| 2.90 | −0.39 | 0.09 |
| 3.00 | 0.83 | 1.60 |
| 3.10 | 2.25 | 2.82 |
| 3.20 | 2.56 | 2.75 |
| 3.30 | 1.92 | 1.99 |
| 3.40 | 1.16 | 1.26 |
| 3.50 | 0.68 | 0.60 |
| 3.60 | 0.81 | 0.24 |
| 3.70 | 0.90 | 0.01 |
| 3.80 | 0.31 | −0.44 |
| 3.90 | −0.36 | −0.82 |
| 4.00 | −0.33 | −0.69 |
| 4.10 | 0.21 | −0.21 |
| 4.20 | 0.51 | 0.03 |
| 4.30 | 0.22 | −0.13 |
| 4.40 | −0.21 | −0.22 |
| 4.50 | −0.44 | −0.14 |
| 4.60 | −0.60 | −0.24 |
| 4.70 | −0.72 | −0.51 |
| 4.80 | −0.73 | −0.63 |
| 4.90 | −0.61 | −0.48 |
| 5.00 | −0.49 | −0.28 |
| 5.10 | −0.56 | −0.34 |
| 5.20 | −0.71 | −0.56 |
| 5.30 | −0.81 | −0.72 |
| 5.40 | −0.88 | −0.73 |
| 5.50 | −0.96 | −0.58 |
| 5.60 | −0.98 | −0.31 |
| 5.70 | −0.84 | −0.07 |
| 5.80 | −0.35 | 0.12 |
| 5.90 | 0.57 | 0.52 |
| 6.00 | 1.65 | 1.17 |
| 6.10 | 2.25 | 1.66 |
| 6.20 | 2.08 | 1.70 |
| 6.30 | 1.54 | 1.49 |
| 6.40 | 1.13 | 1.31 |
| 6.50 | 0.93 | 1.14 |
| 6.60 | 0.70 | 0.79 |
| 6.70 | 0.29 | 0.24 |
| 6.80 | −0.27 | −0.44 |
| 6.90 | −0.91 | −1.14 |
| 7.00 | −1.40 | −1.64 |
| 7.10 | −1.45 | −1.70 |
| 7.20 | −1.12 | −1.38 |
| 7.30 | −0.80 | −1.03 |
| 7.40 | −0.58 | −0.77 |
| 7.50 | −0.35 | −0.53 |
| 7.60 | −0.21 | −0.42 |
| 7.70 | −0.21 | −0.44 |
| 7.80 | −0.26 | −0.42 |
| 7.90 | −0.26 | −0.23 |
| 8.00 | −0.20 | 0.09 |

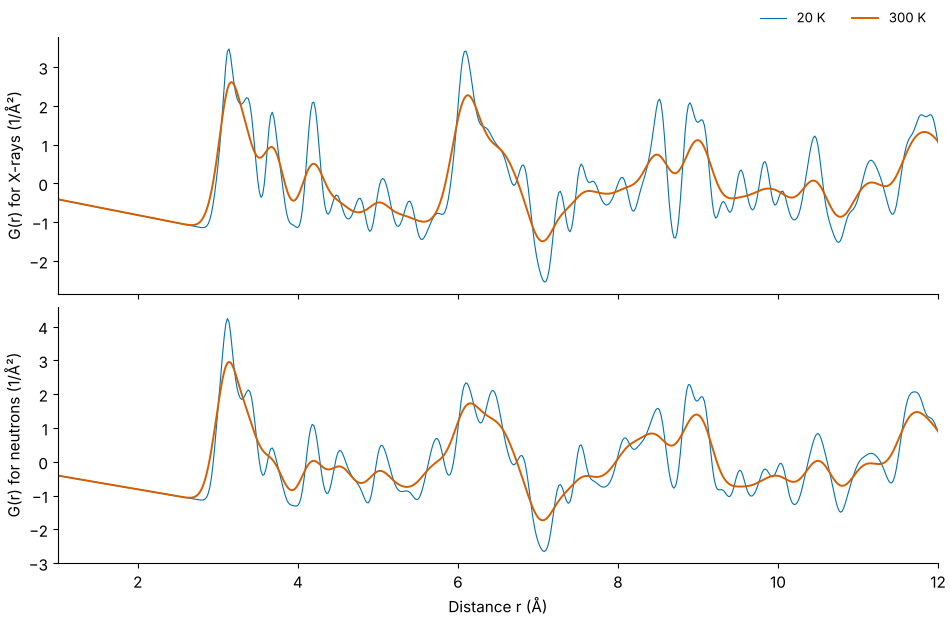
The reduced pair distribution function of S1 at 20 and 300 K, weighted for X-rays and for neutrons. The peaks' widths come from harmonic vibration alone, with no instrument's blur.

### Kinetic energies and isotopes

An atom's kinetic energy K is half of its share of every mode's energy, and its mean force constant is its mass times its mean square angular frequency. K exceeds the classical 3kT/2 by an amount that, when hot, goes as the force constant over the mass, so among one element's sites the stiffest draws the heavy isotopes most. Modes too soft to count elsewhere are given their classical energy here. For a nominal isotope one unit heavier than the element's mean mass m, whether or not it has one, ln β = (K/kT − 3/2)/(m + 1), to first order in the mass. For the first site below at 300 K that is (40.288/25.852 − 1.5)/(35.45 + 1) = 1.60×10⁻³. Between two phases at equilibrium the difference of their 1000 ln β is the vibrational part of the fractionation, per thousand. In the heaviest elements the nucleus's size matters more.

| Element | Atoms | Nearest neighbour (Å) | K at 20 K (meV) | K at 300 K | K at 600 K | Force constant (N/m) | 1000 ln β at 300 K | At 600 K |
| --- | --- | --- | --- | --- | --- | --- | --- | --- |
| Cl | 8 | 3.017 | 12.824 | 40.288 | 78.316 | 43 | 1.60 | 0.40 |
| Ge | 8 | 3.130 | 11.248 | 39.943 | 78.142 | 68 | 0.61 | 0.15 |
| Sr | 8 | 3.017 | 9.472 | 39.667 | 78.003 | 62 | 0.39 | 0.10 |
| Sr | 4 | 3.127 | 9.642 | 39.651 | 77.995 | 61 | 0.38 | 0.10 |
| Sr | 4 | 3.121 | 9.764 | 39.684 | 78.011 | 63 | 0.40 | 0.10 |
| Sr | 4 | 3.103 | 9.026 | 39.552 | 77.945 | 54 | 0.34 | 0.08 |

## Limits

As a test, six supercells were drawn from the harmonic phonons' own distribution of displacements, with zero-point motion. This is the rms force that the harmonic constants miss in them, as a share of the whole, at the first of 100, 300 and 600 K where it passes 40%. The test's supercell is smaller than the phonons', and has harmonic constants of its own. A large share need not shift an element's mean frequency much.

| T (K) | All atoms of S1 | Cl | Ge | Sr |
| --- | --- | --- | --- | --- |
| 600 | 41% | 50% | 37% | 39% |

The motion is harmonic, so the peaks are symmetric. These values have no error bar of their own. In S1 41% of the rms force at 600 K isn't harmonic, so its values at that temperature and above are rough. No separate long-range electric term is added to the phonons, so the splitting of longitudinal from transverse optical modes is missing at Γ and rough near it. A shell ends at the widest gap in its distances that begins within 1.35 times the shortest. For loose contacts a small change of structure can move that end far, so their counts and means can't be compared between polymorphs. The Cl–Cl contacts stop at 3.472 Å, and the next is at 4.599 Å.
